# Phonon polaritons: LiGaPdI4, polymorph S1

The nominal charges in LiGaPdI4 are Li +1, Ga +1, Pd +2 and I -1.

The modes are from r²SCAN+rVV10, and the response to a field from r²SCAN, in our DFT code.

Light and a polar vibration of the same frequency mix into a phonon polariton. Its wave vector is k = 2πν√ε(ν), where ε(ν) is ε∞ plus each mode's S/(ν₀² − ν²). The strengths S follow from the Born charges and the modes, and are printed in the log of the infrared spectrum.

With ε∞ of 5.778, 5.778 and 7.277 along x, y and z, and without damping, these give the following. A dash marks a negative permittivity, at which no wave travels.

| cm⁻¹ | ε xx | ε yy | ε zz | k/2π along x, y, z's fields (cm⁻¹) |
| --- | --- | --- | --- | --- |
| 5.4 | 9.28 | 9.28 | 33.64 | 16 16 31 |
| 10.4 | 9.31 | 9.31 | 36.01 | 32 32 62 |
| 15.4 | 9.35 | 9.35 | 41.24 | 47 47 99 |
| 20.4 | 9.41 | 9.41 | 54.00 | 63 63 150 |
| 25.4 | 9.49 | 9.49 | 110.24 | 78 78 267 |
| 30.4 | 9.61 | 9.61 | -117.18 | 94 94 – |
| 35.4 | 9.87 | 9.87 | -17.00 | 111 111 – |
| 40.4 | 10.09 | 10.09 | 0.86 | 128 128 37 |
| 45.4 | 4.85 | 4.85 | 23.14 | 100 100 218 |
| 50.4 | 10.46 | 10.46 | -30.64 | 163 163 – |
| 55.4 | 11.03 | 11.03 | -4.02 | 184 184 – |
| 60.4 | 11.18 | 11.18 | 0.10 | 202 202 19 |
| 65.4 | 27.26 | 27.26 | 3.77 | 341 341 127 |
| 70.4 | -0.61 | -0.61 | 6.28 | – – 176 |
| 75.4 | 7.87 | 7.87 | 14.86 | 212 212 291 |
| 80.4 | 12.42 | 12.42 | 4.71 | 283 283 174 |
| 85.4 | -2.51 | -2.51 | 6.88 | – – 224 |
| 90.4 | 6.94 | 6.94 | 8.00 | 238 238 256 |
| 95.4 | 7.85 | 7.85 | 8.86 | 267 267 284 |
| 100.4 | 8.59 | 8.59 | 9.63 | 294 294 312 |
| 105.4 | 8.53 | 8.53 | 10.39 | 308 308 340 |
| 110.4 | 8.98 | 8.98 | 11.20 | 331 331 369 |
| 115.4 | 9.28 | 9.28 | 12.12 | 351 351 402 |
| 120.4 | 9.76 | 9.76 | 13.25 | 376 376 438 |
| 125.4 | 10.27 | 10.27 | 14.79 | 402 402 482 |
| 130.4 | 11.03 | 11.03 | 17.20 | 433 433 541 |
| 135.4 | 13.42 | 13.42 | 22.22 | 496 496 638 |
| 140.4 | 9.14 | 9.14 | 49.37 | 424 424 986 |
| 145.4 | 11.32 | 11.32 | -4.16 | 489 489 – |
| 150.4 | 12.76 | 12.76 | 12.75 | 537 537 537 |
| 155.4 | 14.74 | 14.74 | 29.24 | 597 597 840 |
| 160.4 | 23.86 | 23.86 | -103.42 | 783 783 – |
| 165.4 | 20.39 | 20.39 | -1.19 | 747 747 – |
| 170.4 | 62782.78 | 62782.78 | 373.06 | 42696 42696 3291 |
| 175.4 | -39.79 | -39.79 | -7.55 | – – – |
| 180.4 | 235.54 | 235.54 | 0.71 | 2769 2769 152 |
| 185.4 | -12.03 | -12.03 | 11.53 | – – 630 |
| 190.4 | -2.76 | -2.76 | -11.50 | – – – |
| 195.4 | 1.04 | 1.04 | -2.02 | 199 199 – |
| 200.4 | 3.55 | 3.55 | 0.49 | 378 378 140 |
| 205.4 | 5.92 | 5.92 | 1.91 | 500 500 284 |
| 210.4 | 9.68 | 9.68 | 2.96 | 655 655 362 |
| 215.4 | 17.50 | 17.50 | 3.90 | 901 901 425 |
| 220.4 | -45.93 | -45.93 | 5.02 | – – 494 |
| 225.4 | -5.29 | -5.29 | 7.37 | – – 612 |
| 230.4 | -0.61 | -0.61 | -92.84 | – – – |
| 235.4 | 1.55 | 1.55 | 0.61 | 293 293 184 |
| 240.4 | 3.16 | 3.16 | 2.58 | 427 427 386 |
| 245.4 | 5.10 | 5.10 | 3.38 | 554 554 451 |
| 250.4 | 10.83 | 10.83 | 3.86 | 824 824 492 |
| 255.4 | -11.83 | -11.83 | 4.21 | – – 524 |
| 260.4 | -0.91 | -0.91 | 4.47 | – – 551 |
| 265.4 | 0.99 | 0.99 | 4.68 | 264 264 574 |
| 270.4 | 1.88 | 1.88 | 4.87 | 370 370 596 |
| 275.4 | 2.42 | 2.42 | 5.02 | 428 428 617 |
| 280.4 | 2.80 | 2.80 | 5.16 | 469 469 637 |
| 285.4 | 3.10 | 3.10 | 5.28 | 502 502 656 |
| 290.4 | 3.33 | 3.33 | 5.39 | 530 530 674 |
| 295.4 | 3.52 | 3.52 | 5.49 | 555 555 692 |
| 300.4 | 3.69 | 3.69 | 5.57 | 577 577 709 |
| 305.4 | 3.83 | 3.83 | 5.66 | 598 598 726 |
| 310.4 | 3.95 | 3.95 | 5.73 | 617 617 743 |
| 315.4 | 4.06 | 4.06 | 5.80 | 636 636 760 |
| 320.4 | 4.16 | 4.16 | 5.86 | 653 653 776 |
| 325.4 | 4.25 | 4.25 | 5.92 | 671 671 792 |

Where some of the whole tensor's principal values are negative and others positive the crystal is hyperbolic, and guides light on cones. These are the ranges over which the number of negative values stays the same, leaving out those narrower than 3 cm⁻¹:

| From (cm⁻¹) | To (cm⁻¹) | Signs |
| --- | --- | --- |
| 28 | 38 | one principal value negative |
| 48 | 53 | one principal value negative |
| 53 | 57 | one principal value negative |
| 142 | 146 | one principal value negative |
| 161 | 166 | one principal value negative |
| 171 | 174 | one principal value negative |
| 181 | 188 | two negative |
| 188 | 194 | all three negative |
| 194 | 199 | one principal value negative |
| 219 | 230 | two negative |
| 232 | 235 | one principal value negative |
| 254 | 262 | two negative |

A flat face binds a surface polariton near where ε rises through −1, and a small sphere resonates where it rises through −2. Taking each axis as if it were isotropic, and leaving out crossings that lie within 1 cm⁻¹ of a mode with strength along that axis:

| Axis | ε = −1 (cm⁻¹) | ε = −2 (cm⁻¹) |
| --- | --- | --- |
| x | 70, 177, 192, 230, 260 | 70, 177, 191, 228, 259 |
| y | 70, 177, 192, 230, 260 | 70, 177, 191, 228, 259 |
| z | 40, 57, 60, 78, 146, 165, 179, 197, 234 | 56, 59, 78, 146, 165, 178, 195, 233 |

With a break of under 0.5 cm⁻¹ taken as none, the widest band in which ε is under −1 is 180.7–192.4 cm⁻¹ along x, 180.7–192.4 cm⁻¹ along y and 28.4–39.9 cm⁻¹ along z. Such a band can end within 1 cm⁻¹ of a mode, and so at a crossing that the table leaves out.

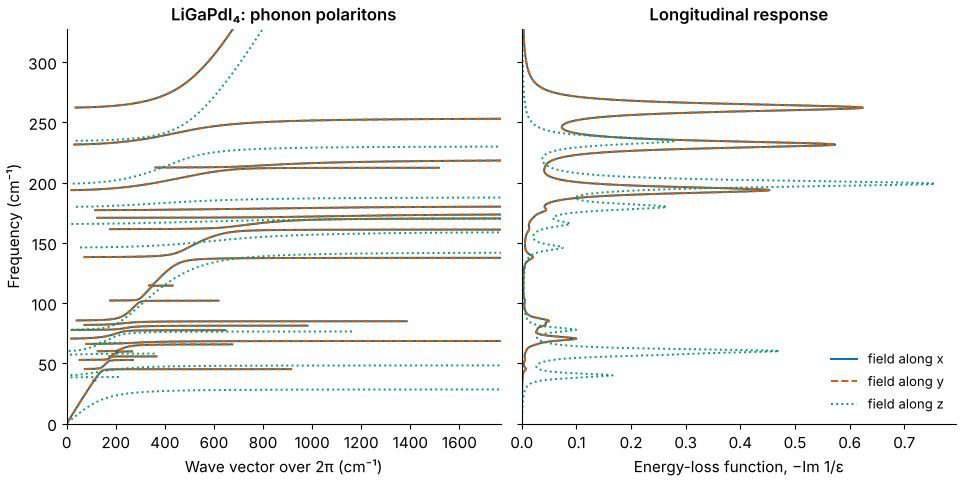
Left: the dispersion of light in polymorph S1 of LiGaPdI4, without damping, for a field along each Cartesian axis. No wave travels where a curve is missing. Right: the energy-loss function with the assumed widths, which peaks at the longitudinal frequencies.

The widest ranges over which it is hyperbolic without a break, on a grid with steps of 0.05 cm⁻¹, are 219–230, 28–38 and 254–262 cm⁻¹.
